# Isotope shifts of the vibrations: K4CrIr2O8, polymorph S1

The nominal charges in K4CrIr2O8 are K +1, Cr +4, Ir +4 and O -2.

The modes are from r²SCAN+rVV10 with a Hubbard U of 5.43 eV on Cr and 3.79 eV on Ir, in our DFT code. The log of the vibrations tells of the spins and the U.

Changing an isotope changes the masses and leaves the force constants alone, so the shifts show which atoms each line belongs to. The dynamical matrix was built again from the force constants that were calculated for the vibrations at Γ, with each of the elements below in turn given another mass, and modes were paired by the overlap of their eigenvectors. A star marks a pair whose squared overlap is under 0.7, where the new mass mixes neighbouring modes and the shift means little. The masses are physical constants.

| Element | Usual mass (amu) | Substituted mass (amu) |
| --- | --- | --- |
| O | 15.999 | 17.999 |
| K | 39.098 | 40.962 |
| Cr | 51.996 | 53.939 |

| cm⁻¹ | Symmetry | O's share (%), and shift with ¹⁸O (cm⁻¹) | K's share (%), and shift with ⁴¹K (cm⁻¹) | Cr's share (%), and shift with ⁵⁴Cr (cm⁻¹) |
| --- | --- | --- | --- | --- |
| 42.0 | Au | 27, -0.70 | 29, -0.29 | 21, -0.16 |
| 44.1 | Bu | 22, -0.60 | 12, -0.12 | 8, -0.06 |
| 48.3 | Bu | 28, -0.80 | 17, -0.19 | 17, -0.15 |
| 52.1 | Ag | 22, -0.70 | 21, -0.26 | 11, -0.11 |
| 65.2 | Bg | 43, -1.73 | 47, -0.72 | 4, -0.05 |
| 68.9 | Ag | 8, -0.38 | 78, -1.25 | 5, -0.06 |
| 77.8 | Ag | 28, -1.33 | 49, -0.90 | 19, -0.28 |
| 79.3 | Bu | 11, -0.54 | 78, -1.43 | 8, -0.12 |
| 82.6 | Bg | 19, -0.96 | 70, -1.36 | 6, -0.09 |
| 86.3 | Au | 11, -0.61 | 21, -0.45 | 0, 0.00 |
| 87.3 | Bu | 14, -0.80 | 59, -1.22 | 12, -0.20 |
| 92.2 | Ag | 33, -1.87 | 26, -0.63* | 22, -0.37 |
| 93.2 | Ag | 21, -1.18 | 64, -1.29* | 12, -0.20 |
| 97.1 | Au | 18, -1.26 | 73, -1.63 | 1, -0.01 |
| 99.5 | Bg | 20, -1.25 | 60, -1.38 | 18, -0.33 |
| 100.8 | Bu | 18, -1.13 | 58, -1.33 | 8, -0.15 |
| 102.7 | Bg | 17, -1.16 | 21, -0.52 | 0, 0.00 |
| 107.0 | Bg | 43, -2.74 | 54, -1.34 | 0, 0.00 |
| 112.2 | Ag | 19, -1.26 | 75, -1.94 | 4, -0.08 |
| 113.6 | Bg | 15, -0.92 | 1, -0.01 | 1, -0.01 |
| 114.6 | Au | 56, -3.67 | 31, -0.82 | 0, 0.00 |
| 116.1 | Bu | 9, -0.65 | 73, -1.94 | 2, -0.04 |
| 134.2 | Au | 53, -4.70 | 43, -1.41 | 0, 0.00 |
| 144.9 | Bu | 21, -1.99 | 79, -2.67 | 0, -0.01 |
| 145.3 | Ag | 30, -2.85 | 56, -1.97 | 1, -0.03 |
| 147.3 | Bg | 32, -3.26 | 55, -1.91 | 1, -0.04 |
| 150.0 | Au | 17, -1.82 | 69, -2.39 | 2, -0.06 |
| 153.1 | Ag | 2, -0.18 | 88, -3.17 | 1, -0.02 |
| 153.5 | Au | 12, -2.22* | 77, -2.74 | 1, -0.02 |
| 154.6 | Bu | 11, -1.06 | 85, -3.01 | 1, -0.04 |
| 156.4 | Au | 51, -2.93* | 40, -1.35 | 1, -0.03 |
| 160.7 | Ag | 15, -1.78 | 20, -0.69 | 0, 0.00 |
| 161.5 | Bg | 36, -3.25 | 51, -1.90 | 11, -0.32 |
| 161.6 | Bu | 4, -0.42 | 94, -3.51 | 2, -0.05 |
| 167.6 | Au | 38, -3.52 | 44, -1.73 | 6, -0.19 |
| 171.0 | Bg | 26, -2.68 | 65, -2.54 | 5, -0.16 |
| 172.6 | Ag | 43, -4.68 | 54, -2.20 | 2, -0.05 |
| 175.7 | Bg | 45, -3.90 | 51, -2.00 | 2, -0.06 |
| 180.3 | Bu | 42, -4.55 | 44, -1.85 | 13, -0.42 |
| 183.6 | Ag | 20, -1.92 | 68, -2.86 | 10, -0.35 |
| 186.4 | Ag | 53, -5.15 | 43, -1.77 | 1, -0.02 |
| 190.6 | Au | 25, -2.64 | 18, -0.74 | 1, -0.03 |
| 193.5 | Bu | 43, -4.53 | 50, -2.15 | 6, -0.22 |
| 197.9 | Bg | 77, -8.49 | 21, -0.91 | 2, -0.07 |
| 199.3 | Ag | 37, -3.67 | 56, -2.44 | 6, -0.22 |
| 202.5 | Bu | 83, -9.21 | 6, -0.23 | 0, -0.02 |
| 203.0 | Au | 60, -6.59 | 31, -1.41 | 7, -0.26 |
| 233.7 | Bg | 10, -1.50 | 1, -0.05 | 0, 0.00 |
| 247.7 | Ag | 78, -11.17 | 1, -0.04 | 0, 0.00 |
| 249.2 | Bu | 94, -13.33 | 1, -0.07 | 0, 0.00 |
| 260.4 | Bg | 97, -14.38 | 2, -0.09 | 0, 0.00 |
| 285.3 | Au | 88, -14.30 | 1, -0.09 | 0, 0.00 |
| 307.8 | Ag | 13, -2.24 | 0, -0.02 | 0, 0.00 |
| 365.9 | Bg | 99, -20.70 | 1, -0.07 | 0, -0.01 |
| 372.5 | Ag | 99, -21.04 | 0, -0.04 | 1, -0.06 |
| 374.3 | Bu | 98, -21.13 | 0, -0.02 | 1, -0.08 |
| 378.1 | Au | 99, -21.37 | 0, -0.02 | 1, -0.07 |
| 382.1 | Bu | 91, -19.81 | 0, -0.03 | 1, -0.04 |
| 394.6 | Bu | 81, -18.44 | 0, -0.02 | 18, -1.30 |
| 408.0 | Bu | 80, -18.82 | 0, -0.01 | 20, -1.46 |
| 411.2 | Ag | 80, -18.95 | 1, -0.06 | 19, -1.44 |
| 412.5 | Au | 81, -19.28 | 0, -0.02 | 18, -1.39 |
| 415.5 | Bg | 84, -20.12 | 0, 0.00 | 16, -1.19 |
| 418.4 | Ag | 82, -19.60 | 0, -0.01 | 18, -1.40 |
| 422.2 | Au | 96, -23.02 | 0, -0.03 | 0, 0.00 |
| 496.3 | Bg | 84, -23.65 | 0, -0.02 | 0, 0.00 |
| 500.6 | Ag | 95, -27.07 | 0, -0.01 | 0, 0.00 |
| 506.6 | Bu | 98, -28.26 | 0, 0.00 | 0, 0.00 |
| 533.7 | Bg | 98, -29.99 | 0, -0.01 | 0, -0.01 |
| 534.1 | Au | 96, -29.44 | 0, -0.01 | 0, 0.00 |
| 547.6 | Ag | 98, -30.66 | 0, -0.02 | 0, 0.00 |
| 620.2 | Au | 92, -32.48 | 0, 0.00 | 0, 0.00 |
| 643.0 | Bu | 96, -35.42 | 0, 0.00 | 0, 0.00 |
| 646.6 | Ag | 95, -34.95 | 0, 0.00 | 0, 0.00 |
| 672.3 | Bg | 90, -34.53 | 0, 0.00 | 0, -0.01 |
| 710.8 | Au | 95, -38.64 | 0, 0.00 | 0, 0.00 |
| 715.6 | Bu | 88, -35.95 | 0, 0.00 | 0, -0.06 |
| 723.9 | Bg | 100, -41.24 | 0, 0.00 | 0, 0.00 |
| 724.9 | Ag | 99, -41.16 | 0, -0.02 | 0, 0.00 |
| 881.5 | Bu | 82, -43.99 | 0, -0.01 | 18, -3.10 |
| 892.5 | Ag | 93, -48.81 | 0, -0.01 | 7, -1.43 |
| 909.3 | Bu | 82, -39.73 | 0, 0.00 | 18, -2.72 |
| 915.9 | Ag | 72, -36.01 | 0, -0.02 | 28, -4.52 |
| 919.4 | Ag | 66, -34.13 | 0, -0.01 | 33, -5.41 |
| 931.9 | Au | 66, -34.75 | 0, -0.01 | 34, -5.69 |
| 942.8 | Bg | 65, -34.72 | 0, -0.02 | 35, -5.89 |
| 946.9 | Bu | 67, -35.63 | 0, -0.01 | 33, -5.59 |

For a small change of mass, or a mode that the element dominates, and unless the mode mixes with a near one of its own symmetry, a shift is close to ω[√(1 − s(1 − m/m′)) − 1], where m and m′ are the two masses and s is the element's share of the kinetic energy. That is exact for a diatomic molecule, and for any mode to first order in the change of mass. For the mode at 893 cm⁻¹ (Ag) with ¹⁸O that is 892.5 × [√(1 − 0.927 × 0.1111) − 1] = -47.20 cm⁻¹, against -48.81 from the whole matrix. The shifts are harmonic, and leave out the change of volume and the disorder of a mixture of isotopes.

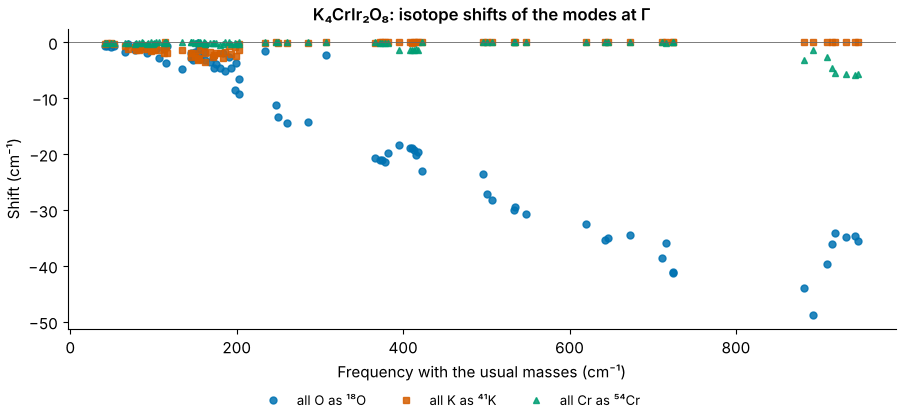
How far each real mode at Γ of polymorph S1 of K4CrIr2O8 moves when all atoms of one element are given another isotope's mass.
